# Raman spectrum: GdMnSbO5, polymorph S2

The nominal charges in GdMnSbO5 are Gd +3, Mn +2, Sb +5 and O -2.

## The Raman tensors

A vibration scatters light if it changes the polarisability. The modes are from r²SCAN+rVV10 with a Hubbard U of 3.2 eV on Gd and 3.65 eV on Mn. Each allowed mode was frozen in, by 0.03 Å for the atom that moves most and in both senses, and ε∞ was calculated for both in HSE06, in our DFT code, on a mesh of 3×2×2 k-points. The slope of the polarisability is V/4π times that of ε∞, and was averaged over the symmetry. This took the place of third-order perturbation theory, which was used only without spin.

The log of the vibrations tells of the spins and the U.

Our DFT code returned these values of ε∞, as xx, yy, zz, yz, xz and xy, with the normal coordinate Q in Å √amu:

| cm⁻¹ | Symmetry | Q | At +Q | At −Q |
| --- | --- | --- | --- | --- |
| 80.3 | A1 | 0.7958 | 4.084995 4.016971 4.114114 0.000000 0.000000 0.000000 | 4.088238 4.027506 4.113897 0.000000 0.000000 0.000000 |
| 82.5 | A2 | 0.9116 | 4.086979 4.023106 4.114772 0.000000 0.000000 0.001246 | 4.086979 4.023106 4.114772 0.000000 0.000000 -0.001246 |
| 90.2 | A2 | 0.8755 | 4.086635 4.022603 4.114277 0.000000 0.000000 -0.001589 | 4.086635 4.022603 4.114277 0.000000 0.000000 0.001589 |
| 91.4 | B1 | 0.7731 | 4.086668 4.022457 4.114054 0.001881 0.000000 0.000000 | 4.086668 4.022457 4.114055 -0.001880 0.000000 0.000000 |
| 93.3 | A1 | 0.8688 | 4.087395 4.026574 4.118519 0.000000 0.000000 0.000000 | 4.085910 4.018529 4.109589 0.000000 0.000000 0.000000 |
| 104.2 | B2 | 0.6118 | 4.086668 4.022689 4.114137 0.000000 0.001259 0.000000 | 4.086668 4.022689 4.114137 0.000000 -0.001259 0.000000 |
| 105.7 | A2 | 0.6009 | 4.086724 4.022771 4.114400 0.000000 0.000000 0.001004 | 4.086724 4.022771 4.114400 0.000000 0.000000 -0.001004 |
| 111.6 | B2 | 0.8646 | 4.086517 4.022612 4.113977 0.000000 0.002959 0.000000 | 4.086517 4.022612 4.113977 0.000000 -0.002959 0.000000 |
| 114.9 | A1 | 0.8120 | 4.083780 4.018472 4.101390 0.000000 0.000000 0.000000 | 4.088774 4.026630 4.126900 0.000000 0.000000 0.000000 |
| 119.2 | B1 | 0.9240 | 4.086428 4.022592 4.114432 -0.001595 0.000000 0.000000 | 4.086428 4.022593 4.114433 0.001595 0.000000 0.000000 |
| 126.1 | A1 | 0.8394 | 4.084146 4.028117 4.105876 0.000000 0.000000 0.000000 | 4.089255 4.016861 4.123342 0.000000 0.000000 0.000000 |
| 126.2 | B1 | 0.6734 | 4.086513 4.022368 4.114214 0.001316 0.000000 0.000000 | 4.086513 4.022368 4.114214 -0.001316 0.000000 0.000000 |
| 146.1 | B1 | 0.9522 | 4.086814 4.022934 4.114458 0.001148 0.000000 0.000000 | 4.086814 4.022934 4.114458 -0.001148 0.000000 0.000000 |
| 147.1 | A2 | 0.5753 | 4.086854 4.022593 4.114203 0.000000 0.000000 -0.003704 | 4.086854 4.022593 4.114203 0.000000 0.000000 0.003704 |
| 154.2 | B2 | 0.6121 | 4.086770 4.022673 4.114489 0.000000 0.000501 0.000000 | 4.086770 4.022673 4.114489 0.000000 -0.000501 0.000000 |
| 154.8 | A2 | 0.5797 | 4.086704 4.022575 4.114410 0.000000 0.000000 0.001649 | 4.086704 4.022575 4.114410 0.000000 0.000000 -0.001649 |
| 160.2 | A1 | 0.6308 | 4.089854 4.027112 4.110613 0.000000 0.000000 0.000000 | 4.083856 4.018366 4.118143 0.000000 0.000000 0.000000 |
| 161.0 | A2 | 0.7464 | 4.087418 4.023091 4.114909 0.000000 0.000000 -0.000110 | 4.087418 4.023091 4.114909 0.000000 0.000000 0.000110 |
| 161.6 | B2 | 0.6693 | 4.086785 4.022943 4.114701 0.000000 0.000415 0.000000 | 4.086785 4.022943 4.114701 0.000000 -0.000415 0.000000 |
| 167.0 | B1 | 0.7441 | 4.087270 4.023170 4.114979 -0.000599 0.000000 0.000000 | 4.087269 4.023169 4.114978 0.000600 0.000000 0.000000 |
| 179.9 | B1 | 0.7985 | 4.087550 4.023163 4.115055 0.000446 0.000000 0.000000 | 4.087550 4.023163 4.115055 -0.000446 0.000000 0.000000 |
| 188.0 | A1 | 0.8344 | 4.083801 4.028367 4.123067 0.000000 0.000000 0.000000 | 4.089816 4.017992 4.105290 0.000000 0.000000 0.000000 |
| 191.1 | B2 | 0.5037 | 4.087150 4.022601 4.114674 0.000000 0.002241 0.000000 | 4.087150 4.022601 4.114675 0.000000 -0.002241 0.000000 |
| 193.0 | B1 | 0.5167 | 4.086942 4.022769 4.114478 -0.003382 0.000000 0.000000 | 4.086942 4.022769 4.114477 0.003382 0.000000 0.000000 |
| 198.9 | A1 | 0.5156 | 4.084432 4.019338 4.121435 0.000000 0.000000 0.000000 | 4.089464 4.025975 4.107368 0.000000 0.000000 0.000000 |
| 202.5 | A2 | 0.6616 | 4.087440 4.023479 4.115024 0.000000 0.000000 -0.010247 | 4.087440 4.023479 4.115024 0.000000 0.000000 0.010247 |
| 204.3 | B2 | 0.5806 | 4.087156 4.022891 4.114368 0.000000 0.005204 0.000000 | 4.087156 4.022891 4.114368 0.000000 -0.005204 0.000000 |
| 216.0 | B2 | 0.5732 | 4.087098 4.022882 4.114864 0.000000 0.009433 0.000000 | 4.087098 4.022882 4.114864 0.000000 -0.009433 0.000000 |
| 216.6 | A1 | 0.3641 | 4.087481 4.020732 4.117789 0.000000 0.000000 0.000000 | 4.086436 4.024938 4.111044 0.000000 0.000000 0.000000 |
| 218.8 | A2 | 0.6727 | 4.087461 4.023192 4.114929 0.000000 0.000000 0.006447 | 4.087461 4.023192 4.114929 0.000000 0.000000 -0.006447 |
| 238.1 | B1 | 0.4672 | 4.087016 4.022989 4.114604 -0.006767 0.000000 0.000000 | 4.087016 4.022990 4.114604 0.006767 0.000000 0.000000 |
| 242.3 | A2 | 0.5487 | 4.086968 4.023000 4.114094 0.000000 0.000000 -0.004399 | 4.086968 4.023000 4.114094 0.000000 0.000000 0.004399 |
| 246.7 | B1 | 0.3707 | 4.087047 4.022776 4.114543 0.000119 0.000000 0.000000 | 4.087047 4.022777 4.114543 -0.000119 0.000000 0.000000 |
| 250.9 | B2 | 0.5921 | 4.087202 4.023202 4.114759 0.000000 -0.005810 0.000000 | 4.087202 4.023202 4.114759 0.000000 0.005810 0.000000 |
| 255.4 | A1 | 0.4024 | 4.085573 4.026272 4.113965 0.000000 0.000000 0.000000 | 4.088406 4.019381 4.115080 0.000000 0.000000 0.000000 |
| 262.8 | B2 | 0.6333 | 4.087527 4.023291 4.115538 0.000000 -0.000446 0.000000 | 4.087527 4.023291 4.115538 0.000000 0.000446 0.000000 |
| 264.3 | A2 | 0.4400 | 4.086956 4.022595 4.114887 0.000000 0.000000 0.003497 | 4.086956 4.022595 4.114887 0.000000 0.000000 -0.003497 |
| 278.8 | A1 | 0.3322 | 4.086783 4.015073 4.111350 0.000000 0.000000 0.000000 | 4.086807 4.030462 4.117453 0.000000 0.000000 0.000000 |
| 281.7 | B2 | 0.4577 | 4.087295 4.023111 4.114822 0.000000 -0.003774 0.000000 | 4.087295 4.023111 4.114822 0.000000 0.003774 0.000000 |
| 286.1 | A2 | 0.3940 | 4.087413 4.022989 4.114624 0.000000 0.000000 0.004685 | 4.087413 4.022989 4.114624 0.000000 0.000000 -0.004685 |
| 290.5 | B1 | 0.2930 | 4.086845 4.022828 4.114280 0.010194 0.000000 0.000000 | 4.086845 4.022828 4.114280 -0.010194 0.000000 0.000000 |
| 294.8 | A2 | 0.5532 | 4.087118 4.023336 4.115007 0.000000 0.000000 0.009377 | 4.087118 4.023336 4.115007 0.000000 0.000000 -0.009377 |
| 299.5 | B1 | 0.3830 | 4.087449 4.023077 4.115109 -0.000210 0.000000 0.000000 | 4.087447 4.023076 4.115107 0.000210 0.000000 0.000000 |
| 303.5 | A1 | 0.3827 | 4.089739 4.021554 4.109740 0.000000 0.000000 0.000000 | 4.085358 4.024873 4.120610 0.000000 0.000000 0.000000 |
| 312.3 | B2 | 0.3688 | 4.087340 4.022921 4.114974 0.000000 0.000502 0.000000 | 4.087340 4.022921 4.114974 0.000000 -0.000502 0.000000 |
| 321.5 | A1 | 0.3659 | 4.085852 4.028908 4.111237 0.000000 0.000000 0.000000 | 4.088291 4.016462 4.117887 0.000000 0.000000 0.000000 |
| 325.5 | B1 | 0.3152 | 4.086888 4.022630 4.114410 0.003927 0.000000 0.000000 | 4.086888 4.022630 4.114410 -0.003927 0.000000 0.000000 |
| 332.2 | A1 | 0.3490 | 4.090571 4.024502 4.127558 0.000000 0.000000 0.000000 | 4.083403 4.021255 4.101895 0.000000 0.000000 0.000000 |
| 336.3 | A2 | 0.4197 | 4.087861 4.023365 4.115490 0.000000 0.000000 -0.011006 | 4.087861 4.023365 4.115490 0.000000 0.000000 0.011006 |
| 340.1 | B2 | 0.3895 | 4.087710 4.023449 4.115449 0.000000 0.007069 0.000000 | 4.087710 4.023449 4.115449 0.000000 -0.007069 0.000000 |
| 345.4 | B2 | 0.3940 | 4.087478 4.023070 4.115215 0.000000 -0.000601 0.000000 | 4.087478 4.023070 4.115215 0.000000 0.000601 0.000000 |
| 350.5 | B1 | 0.3963 | 4.087199 4.022936 4.115208 0.008471 0.000000 0.000000 | 4.087199 4.022936 4.115208 -0.008471 0.000000 0.000000 |
| 351.5 | A2 | 0.4536 | 4.088325 4.024032 4.116336 0.000000 0.000000 -0.008412 | 4.088325 4.024032 4.116336 0.000000 0.000000 0.008412 |
| 361.3 | A1 | 0.3698 | 4.091497 4.032211 4.137523 0.000000 0.000000 0.000000 | 4.084485 4.014972 4.093804 0.000000 0.000000 0.000000 |
| 383.7 | A2 | 0.4183 | 4.088188 4.023799 4.115672 0.000000 0.000000 0.005149 | 4.088188 4.023799 4.115672 0.000000 0.000000 -0.005149 |
| 385.1 | B2 | 0.4132 | 4.088332 4.024288 4.115894 0.000000 0.014949 0.000000 | 4.088332 4.024288 4.115894 0.000000 -0.014949 0.000000 |
| 388.7 | B1 | 0.4318 | 4.088150 4.023728 4.116556 -0.004821 0.000000 0.000000 | 4.088150 4.023729 4.116556 0.004821 0.000000 0.000000 |
| 398.1 | A1 | 0.4169 | 4.091183 4.027040 4.097785 0.000000 0.000000 0.000000 | 4.084282 4.019745 4.133151 0.000000 0.000000 0.000000 |
| 399.1 | B1 | 0.3839 | 4.087715 4.023238 4.115255 -0.008937 0.000000 0.000000 | 4.087715 4.023238 4.115256 0.008937 0.000000 0.000000 |
| 416.5 | A1 | 0.3398 | 4.078896 4.023600 4.133962 0.000000 0.000000 0.000000 | 4.096127 4.022354 4.096938 0.000000 0.000000 0.000000 |
| 425.8 | A2 | 0.4329 | 4.088694 4.024357 4.115879 0.000000 0.000000 0.004525 | 4.088695 4.024357 4.115879 0.000000 0.000000 -0.004525 |
| 436.7 | B2 | 0.5002 | 4.088578 4.024288 4.116022 0.000000 -0.001157 0.000000 | 4.088578 4.024288 4.116022 0.000000 0.001157 0.000000 |
| 451.2 | B2 | 0.3704 | 4.088750 4.024167 4.116408 0.000000 0.010378 0.000000 | 4.088750 4.024167 4.116408 0.000000 -0.010378 0.000000 |
| 455.7 | B1 | 0.4272 | 4.089762 4.025159 4.119237 -0.002393 0.000000 0.000000 | 4.089762 4.025160 4.119237 0.002393 0.000000 0.000000 |
| 460.0 | A2 | 0.2984 | 4.087593 4.022990 4.114984 0.000000 0.000000 -0.004202 | 4.087593 4.022990 4.114984 0.000000 0.000000 0.004202 |
| 466.3 | B2 | 0.3396 | 4.088101 4.023603 4.115409 0.000000 0.008249 0.000000 | 4.088101 4.023603 4.115409 0.000000 -0.008249 0.000000 |
| 474.2 | A1 | 0.3905 | 4.108994 4.023498 4.109671 0.000000 0.000000 0.000000 | 4.067070 4.022228 4.119898 0.000000 0.000000 0.000000 |
| 479.0 | A2 | 0.4285 | 4.089108 4.025540 4.117920 0.000000 0.000000 0.010706 | 4.089108 4.025540 4.117921 0.000000 0.000000 -0.010706 |
| 495.2 | A1 | 0.3998 | 4.106929 4.030927 4.134524 0.000000 0.000000 0.000000 | 4.069914 4.016431 4.096891 0.000000 0.000000 0.000000 |
| 495.4 | B1 | 0.3505 | 4.088441 4.023814 4.115436 0.004909 0.000000 0.000000 | 4.088441 4.023814 4.115436 -0.004909 0.000000 0.000000 |
| 505.6 | B1 | 0.3597 | 4.087659 4.022844 4.114956 -0.010738 0.000000 0.000000 | 4.087659 4.022844 4.114956 0.010738 0.000000 0.000000 |
| 538.8 | A2 | 0.3670 | 4.086827 4.022569 4.113986 0.000000 0.000000 0.005452 | 4.086827 4.022569 4.113986 0.000000 0.000000 -0.005452 |
| 538.8 | A1 | 0.3953 | 4.096654 4.029535 4.104438 0.000000 0.000000 0.000000 | 4.076723 4.016021 4.124381 0.000000 0.000000 0.000000 |
| 548.2 | B2 | 0.3666 | 4.086872 4.022872 4.114323 0.000000 0.005101 0.000000 | 4.086872 4.022872 4.114323 0.000000 -0.005101 0.000000 |
| 554.2 | A2 | 0.4558 | 4.088335 4.023694 4.114423 0.000000 0.000000 -0.005430 | 4.088335 4.023694 4.114423 0.000000 0.000000 0.005430 |
| 563.0 | B2 | 0.4207 | 4.087480 4.022497 4.113883 0.000000 0.006207 0.000000 | 4.087480 4.022497 4.113883 0.000000 -0.006207 0.000000 |
| 579.0 | B2 | 0.2986 | 4.087700 4.023943 4.115109 0.000000 0.003571 0.000000 | 4.087700 4.023943 4.115109 0.000000 -0.003571 0.000000 |
| 582.8 | B1 | 0.3903 | 4.087149 4.023283 4.115087 0.005656 0.000000 0.000000 | 4.087149 4.023283 4.115087 -0.005656 0.000000 0.000000 |
| 589.6 | A2 | 0.3692 | 4.088675 4.024672 4.116247 0.000000 0.000000 -0.000933 | 4.088675 4.024672 4.116247 0.000000 0.000000 0.000933 |
| 604.7 | A1 | 0.3269 | 4.058164 4.006288 4.092404 0.000000 0.000000 0.000000 | 4.117881 4.040988 4.141224 0.000000 0.000000 0.000000 |
| 608.7 | B1 | 0.3312 | 4.088762 4.023962 4.116842 0.004348 0.000000 0.000000 | 4.088762 4.023962 4.116842 -0.004348 0.000000 0.000000 |
| 619.8 | A1 | 0.4169 | 4.095554 4.033093 4.116778 0.000000 0.000000 0.000000 | 4.082600 4.015980 4.114302 0.000000 0.000000 0.000000 |
| 621.7 | A2 | 0.4007 | 4.088882 4.024058 4.115969 0.000000 0.000000 0.004123 | 4.088882 4.024058 4.115969 0.000000 0.000000 -0.004123 |
| 625.1 | B2 | 0.3257 | 4.087902 4.023201 4.115961 0.000000 -0.000686 0.000000 | 4.087902 4.023201 4.115961 0.000000 0.000686 0.000000 |
| 640.2 | A2 | 0.4066 | 4.088501 4.025047 4.117287 0.000000 0.000000 -0.001777 | 4.088501 4.025047 4.117287 0.000000 0.000000 0.001777 |
| 645.5 | B2 | 0.3811 | 4.089171 4.025499 4.117697 0.000000 0.002903 0.000000 | 4.089171 4.025499 4.117697 0.000000 -0.002903 0.000000 |
| 651.1 | A1 | 0.4090 | 4.135178 4.072464 4.174370 0.000000 0.000000 0.000000 | 4.046499 3.981782 4.063645 0.000000 0.000000 0.000000 |
| 651.4 | B1 | 0.3376 | 4.087450 4.024043 4.117032 0.000372 0.000000 0.000000 | 4.087450 4.024043 4.117032 -0.000372 0.000000 0.000000 |
| 673.0 | B1 | 0.3306 | 4.090177 4.025288 4.120436 -0.003555 0.000000 0.000000 | 4.090177 4.025288 4.120436 0.003555 0.000000 0.000000 |
| 697.9 | A1 | 0.3182 | 4.055879 3.990642 4.073406 0.000000 0.000000 0.000000 | 4.120574 4.056714 4.162466 0.000000 0.000000 0.000000 |
| 705.6 | B1 | 0.3400 | 4.088965 4.023779 4.117801 0.004156 0.000000 0.000000 | 4.088965 4.023779 4.117801 -0.004156 0.000000 0.000000 |
| 711.9 | B2 | 0.3389 | 4.089957 4.028068 4.119001 0.000000 -0.001360 0.000000 | 4.089957 4.028068 4.119001 0.000000 0.001360 0.000000 |
| 716.3 | A2 | 0.3526 | 4.090103 4.028653 4.119107 0.000000 0.000000 0.005472 | 4.090103 4.028653 4.119107 0.000000 0.000000 -0.005472 |

So the Raman tensors, in Å²/√amu, are as follows, with one for each partner of a degenerate mode.

| cm⁻¹ | Symmetry | xx | yy | zz | yz | xz | xy |
| --- | --- | --- | --- | --- | --- | --- | --- |
| 80.3 | A1 | -0.063 | -0.206 | 0.004 | 0.000 | 0.000 | 0.000 |
| 82.5 | A2 | 0.000 | 0.000 | 0.000 | 0.000 | 0.000 | 0.043 |
| 90.2 | A2 | 0.000 | 0.000 | 0.000 | 0.000 | 0.000 | -0.056 |
| 91.4 | B1 | 0.000 | 0.000 | 0.000 | 0.076 | 0.000 | 0.000 |
| 93.3 | A1 | 0.027 | 0.144 | 0.160 | 0.000 | 0.000 | 0.000 |
| 104.2 | B2 | 0.000 | 0.000 | 0.000 | 0.000 | 0.064 | 0.000 |
| 105.7 | A2 | 0.000 | 0.000 | 0.000 | 0.000 | 0.000 | 0.052 |
| 111.6 | B2 | 0.000 | 0.000 | 0.000 | 0.000 | 0.106 | 0.000 |
| 114.9 | A1 | -0.096 | -0.156 | -0.489 | 0.000 | 0.000 | 0.000 |
| 119.2 | B1 | 0.000 | 0.000 | 0.000 | -0.054 | 0.000 | 0.000 |
| 126.1 | A1 | -0.095 | 0.209 | -0.324 | 0.000 | 0.000 | 0.000 |
| 126.2 | B1 | 0.000 | 0.000 | 0.000 | 0.061 | 0.000 | 0.000 |
| 146.1 | B1 | 0.000 | 0.000 | 0.000 | 0.038 | 0.000 | 0.000 |
| 147.1 | A2 | 0.000 | 0.000 | 0.000 | 0.000 | 0.000 | -0.200 |
| 154.2 | B2 | 0.000 | 0.000 | 0.000 | 0.000 | 0.025 | 0.000 |
| 154.8 | A2 | 0.000 | 0.000 | 0.000 | 0.000 | 0.000 | 0.089 |
| 160.2 | A1 | 0.148 | 0.216 | -0.186 | 0.000 | 0.000 | 0.000 |
| 161.0 | A2 | 0.000 | 0.000 | 0.000 | 0.000 | 0.000 | -0.005 |
| 161.6 | B2 | 0.000 | 0.000 | 0.000 | 0.000 | 0.019 | 0.000 |
| 167.0 | B1 | 0.000 | 0.000 | 0.000 | -0.025 | 0.000 | 0.000 |
| 179.9 | B1 | 0.000 | 0.000 | 0.000 | 0.017 | 0.000 | 0.000 |
| 188.0 | A1 | -0.112 | 0.193 | 0.331 | 0.000 | 0.000 | 0.000 |
| 191.1 | B2 | 0.000 | 0.000 | 0.000 | 0.000 | 0.138 | 0.000 |
| 193.0 | B1 | 0.000 | 0.000 | 0.000 | -0.204 | 0.000 | 0.000 |
| 198.9 | A1 | -0.152 | -0.200 | 0.424 | 0.000 | 0.000 | 0.000 |
| 202.5 | A2 | 0.000 | 0.000 | 0.000 | 0.000 | 0.000 | -0.482 |
| 204.3 | B2 | 0.000 | 0.000 | 0.000 | 0.000 | 0.279 | 0.000 |
| 216.0 | B2 | 0.000 | 0.000 | 0.000 | 0.000 | 0.512 | 0.000 |
| 216.6 | A1 | 0.045 | -0.180 | 0.288 | 0.000 | 0.000 | 0.000 |
| 218.8 | A2 | 0.000 | 0.000 | 0.000 | 0.000 | 0.000 | 0.298 |
| 238.1 | B1 | 0.000 | 0.000 | 0.000 | -0.451 | 0.000 | 0.000 |
| 242.3 | A2 | 0.000 | 0.000 | 0.000 | 0.000 | 0.000 | -0.249 |
| 246.7 | B1 | 0.000 | 0.000 | 0.000 | 0.010 | 0.000 | 0.000 |
| 250.9 | B2 | 0.000 | 0.000 | 0.000 | 0.000 | -0.305 | 0.000 |
| 255.4 | A1 | -0.110 | 0.266 | -0.043 | 0.000 | 0.000 | 0.000 |
| 262.8 | B2 | 0.000 | 0.000 | 0.000 | 0.000 | -0.022 | 0.000 |
| 264.3 | A2 | 0.000 | 0.000 | 0.000 | 0.000 | 0.000 | 0.247 |
| 278.8 | A1 | -0.001 | -0.721 | -0.286 | 0.000 | 0.000 | 0.000 |
| 281.7 | B2 | 0.000 | 0.000 | 0.000 | 0.000 | -0.257 | 0.000 |
| 286.1 | A2 | 0.000 | 0.000 | 0.000 | 0.000 | 0.000 | 0.370 |
| 290.5 | B1 | 0.000 | 0.000 | 0.000 | 1.082 | 0.000 | 0.000 |
| 294.8 | A2 | 0.000 | 0.000 | 0.000 | 0.000 | 0.000 | 0.527 |
| 299.5 | B1 | 0.000 | 0.000 | 0.000 | -0.017 | 0.000 | 0.000 |
| 303.5 | A1 | 0.178 | -0.135 | -0.442 | 0.000 | 0.000 | 0.000 |
| 312.3 | B2 | 0.000 | 0.000 | 0.000 | 0.000 | 0.042 | 0.000 |
| 321.5 | A1 | -0.104 | 0.529 | -0.283 | 0.000 | 0.000 | 0.000 |
| 325.5 | B1 | 0.000 | 0.000 | 0.000 | 0.388 | 0.000 | 0.000 |
| 332.2 | A1 | 0.319 | 0.145 | 1.144 | 0.000 | 0.000 | 0.000 |
| 336.3 | A2 | 0.000 | 0.000 | 0.000 | 0.000 | 0.000 | -0.816 |
| 340.1 | B2 | 0.000 | 0.000 | 0.000 | 0.000 | 0.565 | 0.000 |
| 345.4 | B2 | 0.000 | 0.000 | 0.000 | 0.000 | -0.047 | 0.000 |
| 350.5 | B1 | 0.000 | 0.000 | 0.000 | 0.665 | 0.000 | 0.000 |
| 351.5 | A2 | 0.000 | 0.000 | 0.000 | 0.000 | 0.000 | -0.577 |
| 361.3 | A1 | 0.295 | 0.725 | 1.839 | 0.000 | 0.000 | 0.000 |
| 383.7 | A2 | 0.000 | 0.000 | 0.000 | 0.000 | 0.000 | 0.383 |
| 385.1 | B2 | 0.000 | 0.000 | 0.000 | 0.000 | 1.125 | 0.000 |
| 388.7 | B1 | 0.000 | 0.000 | 0.000 | -0.347 | 0.000 | 0.000 |
| 398.1 | A1 | 0.257 | 0.272 | -1.319 | 0.000 | 0.000 | 0.000 |
| 399.1 | B1 | 0.000 | 0.000 | 0.000 | -0.724 | 0.000 | 0.000 |
| 416.5 | A1 | -0.789 | 0.057 | 1.695 | 0.000 | 0.000 | 0.000 |
| 425.8 | A2 | 0.000 | 0.000 | 0.000 | 0.000 | 0.000 | 0.325 |
| 436.7 | B2 | 0.000 | 0.000 | 0.000 | 0.000 | -0.072 | 0.000 |
| 451.2 | B2 | 0.000 | 0.000 | 0.000 | 0.000 | 0.872 | 0.000 |
| 455.7 | B1 | 0.000 | 0.000 | 0.000 | -0.174 | 0.000 | 0.000 |
| 460.0 | A2 | 0.000 | 0.000 | 0.000 | 0.000 | 0.000 | -0.438 |
| 466.3 | B2 | 0.000 | 0.000 | 0.000 | 0.000 | 0.756 | 0.000 |
| 474.2 | A1 | 1.670 | 0.051 | -0.407 | 0.000 | 0.000 | 0.000 |
| 479.0 | A2 | 0.000 | 0.000 | 0.000 | 0.000 | 0.000 | 0.777 |
| 495.2 | A1 | 1.440 | 0.564 | 1.464 | 0.000 | 0.000 | 0.000 |
| 495.4 | B1 | 0.000 | 0.000 | 0.000 | 0.436 | 0.000 | 0.000 |
| 505.6 | B1 | 0.000 | 0.000 | 0.000 | -0.929 | 0.000 | 0.000 |
| 538.8 | A2 | 0.000 | 0.000 | 0.000 | 0.000 | 0.000 | 0.462 |
| 538.8 | A1 | 0.784 | 0.532 | -0.785 | 0.000 | 0.000 | 0.000 |
| 548.2 | B2 | 0.000 | 0.000 | 0.000 | 0.000 | 0.433 | 0.000 |
| 554.2 | A2 | 0.000 | 0.000 | 0.000 | 0.000 | 0.000 | -0.371 |
| 563.0 | B2 | 0.000 | 0.000 | 0.000 | 0.000 | 0.459 | 0.000 |
| 579.0 | B2 | 0.000 | 0.000 | 0.000 | 0.000 | 0.372 | 0.000 |
| 582.8 | B1 | 0.000 | 0.000 | 0.000 | 0.451 | 0.000 | 0.000 |
| 589.6 | A2 | 0.000 | 0.000 | 0.000 | 0.000 | 0.000 | -0.079 |
| 604.7 | A1 | -2.842 | -1.651 | -2.323 | 0.000 | 0.000 | 0.000 |
| 608.7 | B1 | 0.000 | 0.000 | 0.000 | 0.408 | 0.000 | 0.000 |
| 619.8 | A1 | 0.483 | 0.638 | 0.092 | 0.000 | 0.000 | 0.000 |
| 621.7 | A2 | 0.000 | 0.000 | 0.000 | 0.000 | 0.000 | 0.320 |
| 625.1 | B2 | 0.000 | 0.000 | 0.000 | 0.000 | -0.066 | 0.000 |
| 640.2 | A2 | 0.000 | 0.000 | 0.000 | 0.000 | 0.000 | -0.136 |
| 645.5 | B2 | 0.000 | 0.000 | 0.000 | 0.000 | 0.237 | 0.000 |
| 651.1 | A1 | 3.373 | 3.449 | 4.211 | 0.000 | 0.000 | 0.000 |
| 651.4 | B1 | 0.000 | 0.000 | 0.000 | 0.034 | 0.000 | 0.000 |
| 673.0 | B1 | 0.000 | 0.000 | 0.000 | -0.335 | 0.000 | 0.000 |
| 697.9 | A1 | -3.163 | -3.230 | -4.354 | 0.000 | 0.000 | 0.000 |
| 705.6 | B1 | 0.000 | 0.000 | 0.000 | 0.380 | 0.000 | 0.000 |
| 711.9 | B2 | 0.000 | 0.000 | 0.000 | 0.000 | -0.125 | 0.000 |
| 716.3 | A2 | 0.000 | 0.000 | 0.000 | 0.000 | 0.000 | 0.483 |

## The lines of a powder

A powder sees only a tensor's mean a and its anisotropy γ, summed in squares over any partners. The activity, here for each primitive cell, is 45a² + 7γ², and the depolarisation ratio is 3γ²/(45a² + 4γ²), which is 0.75 unless the mode keeps the whole symmetry. For the strongest line, at 651 cm⁻¹ (A1), a² = 13.5247 and γ² = 0.6450 Å⁴/amu, so 45a² + 7γ² = 613.13. A line's area is the activity times (ν₀ − ν)⁴ (n + 1)/ν, where ν₀ is the laser's 18,797 cm⁻¹ and n is the mode's occupation, here 0.046 at 300 K. These modes include polar ones. Light that is sent straight back makes a wave along its own path, whose field mixes those modes and moves some of their scattering to other frequencies. So the waves were found for 300 directions, and each one's scattering was shared among the modes that it is made of, with a weight of 1/(1 + (Δ/15 cm⁻¹)⁴) for its distance Δ from each. That usually lowers a polar line's activity, and mixing can raise it. The depolarisation ratios are those of the plain tensors. For this line the activity that is seen becomes 471.27. As the share of the light that is sent straight back, this line's is 123 × 10⁻⁹ per cm and steradian.

| cm⁻¹ | Symmetry | a² | γ² | Activity (Å⁴/amu) | Activity seen | Depolarisation | Area (strongest = 100) | Kinetic energy and motion |
| --- | --- | --- | --- | --- | --- | --- | --- | --- |
| 80.3 | A1 | 0.0078 | 0.0345 | 0.593 | 0.577 | 0.21 | 3.4 | Gd 89% |
| 82.5 | A2 | 0 | 0.0054 | 0.0380 | 0.0380 | 0.75 | 0.2 | Gd 68%, O 16%, Sb 15% |
| 90.2 | A2 | 0 | 0.0096 | 0.0670 | 0.0670 | 0.75 | 0.3 | Gd 74% |
| 91.4 | B1 | 0 | 0.0172 | 0.120 | 0.179 | 0.75 | 0.8 | Gd 63%, Sb 16%, O 16% |
| 93.3 | A1 | 0.0121 | 0.0159 | 0.657 | 0.520 | 0.08 | 2.3 | Sb 47%, Mn 26%, O 18% |
| 104.2 | B2 | 0 | 0.0123 | 0.0861 | 0.0858 | 0.75 | 0.3 | Gd 61%, O 25% |
| 105.7 | A2 | 0 | 0.0081 | 0.0567 | 0.0567 | 0.75 | 0.2 | O 39%, Sb 33%, Mn 17% |
| 111.6 | B2 | 0 | 0.0340 | 0.238 | 0.810 | 0.75 | 2.6 | Gd 76% |
| 114.9 | A1 | 0.0609 | 0.134 | 3.68 | 3.03 | 0.12 | 9.2 | Gd 86% |
| 119.2 | B1 | 0 | 0.0087 | 0.0606 | 0.151 | 0.75 | 0.4 | Gd 66% |
| 126.1 | A1 | 0.0049 | 0.214 | 1.72 | 1.26 | 0.60 | 3.3 | Sb 38%, Mn 28%, O 24% |
| 126.2 | B1 | 0 | 0.0111 | 0.0776 | 0.380 | 0.75 | 1.0 | Mn 44%, Gd 34% |
| 146.1 | B1 | 0 | 0.0042 | 0.0295 | 0.0441 | 0.75 | 0.1 | Gd 55%, Mn 22% |
| 147.1 | A2 | 0 | 0.120 | 0.842 | 0.842 | 0.75 | 1.7 | Gd 45%, O 26%, Mn 23% |
| 154.2 | B2 | 0 | 0.0019 | 0.0136 | 0.0194 | 0.75 | 0.0 | Mn 53%, Sb 23%, Gd 15% |
| 154.8 | A2 | 0 | 0.0235 | 0.164 | 0.164 | 0.75 | 0.3 | Mn 59%, Gd 20% |
| 160.2 | A1 | 0.0035 | 0.138 | 1.13 | 1.04 | 0.58 | 1.8 | Mn 50%, Sb 27% |
| 161.0 | A2 | 0 | 0.0001 | 0.0004 | 0.0004 | 0.75 | 0.0 | O 33%, Sb 32%, Mn 23% |
| 161.6 | B2 | 0 | 0.0011 | 0.0078 | 0.163 | 0.75 | 0.3 | Gd 50%, O 21%, Sb 15% |
| 167.0 | B1 | 0 | 0.0019 | 0.0132 | 0.0185 | 0.75 | 0.0 | Sb 41%, Mn 36% |
| 179.9 | B1 | 0 | 0.0009 | 0.0063 | 0.0173 | 0.75 | 0.0 | Sb 69%, O 23% |
| 188.0 | A1 | 0.0189 | 0.155 | 1.93 | 1.17 | 0.32 | 1.5 | Gd 44%, Sb 23%, O 21% |
| 191.1 | B2 | 0 | 0.0575 | 0.402 | 0.444 | 0.75 | 0.6 | O 41%, Gd 26%, Mn 18% |
| 193.0 | B1 | 0 | 0.124 | 0.871 | 0.966 | 0.75 | 1.2 | Mn 74%, Gd 16% |
| 198.9 | A1 | 0.0006 | 0.362 | 2.56 | 2.25 | 0.74 | 2.7 | Mn 74% |
| 202.5 | A2 | 0 | 0.696 | 4.87 | 4.87 | 0.75 | 5.6 | O 35%, Gd 28%, Mn 23% |
| 204.3 | B2 | 0 | 0.233 | 1.63 | 1.73 | 0.75 | 2.0 | Mn 55%, O 30% |
| 216.0 | B2 | 0 | 0.786 | 5.51 | 4.96 | 0.75 | 5.2 | O 42%, Mn 28%, Sb 27% |
| 216.6 | A1 | 0.0026 | 0.164 | 1.27 | 1.50 | 0.64 | 1.6 | O 61%, Mn 26% |
| 218.8 | A2 | 0 | 0.267 | 1.87 | 1.87 | 0.75 | 1.9 | Mn 44%, O 33%, Sb 21% |
| 238.1 | B1 | 0 | 0.609 | 4.26 | 4.19 | 0.75 | 3.7 | Mn 54%, O 38% |
| 242.3 | A2 | 0 | 0.187 | 1.31 | 1.31 | 0.75 | 1.1 | O 36%, Mn 25%, Sb 22% |
| 246.7 | B1 | 0 | 0.0003 | 0.0021 | 0.604 | 0.75 | 0.5 | O 49%, Sb 43% |
| 250.9 | B2 | 0 | 0.280 | 1.96 | 1.79 | 0.75 | 1.5 | O 42%, Mn 24%, Sb 18% |
| 255.4 | A1 | 0.0014 | 0.121 | 0.910 | 0.885 | 0.66 | 0.7 | O 42%, Sb 29%, Mn 29% |
| 262.8 | B2 | 0 | 0.0014 | 0.0101 | 0.106 | 0.75 | 0.1 | Sb 50%, O 26%, Mn 20% |
| 264.3 | A2 | 0 | 0.183 | 1.28 | 1.28 | 0.75 | 1.0 | O 71% |
| 278.8 | A1 | 0.113 | 0.394 | 7.83 | 6.27 | 0.18 | 4.4 | O 82% |
| 281.7 | B2 | 0 | 0.197 | 1.38 | 6.87 | 0.75 | 4.7 | O 44%, Mn 37%, Sb 18% |
| 286.1 | A2 | 0 | 0.410 | 2.87 | 2.87 | 0.75 | 1.9 | O 63%, Sb 29% |
| 290.5 | B1 | 0 | 3.51 | 24.6 | 18.9 | 0.75 | 12.4 | O 86% |
| 294.8 | A2 | 0 | 0.834 | 5.84 | 5.84 | 0.75 | 3.7 | Mn 50%, O 33%, Sb 15% |
| 299.5 | B1 | 0 | 0.0009 | 0.0061 | 0.106 | 0.75 | 0.1 | O 94% |
| 303.5 | A1 | 0.0177 | 0.288 | 2.81 | 2.34 | 0.44 | 1.4 | O 90% |
| 312.3 | B2 | 0 | 0.0054 | 0.0377 | 0.160 | 0.75 | 0.1 | O 86% |
| 321.5 | A1 | 0.0023 | 0.546 | 3.92 | 4.29 | 0.72 | 2.4 | O 87% |
| 325.5 | B1 | 0 | 0.451 | 3.15 | 3.45 | 0.75 | 1.9 | O 94% |
| 332.2 | A1 | 0.287 | 0.854 | 18.9 | 16.5 | 0.16 | 8.8 | O 95% |
| 336.3 | A2 | 0 | 2.00 | 14.0 | 14.0 | 0.75 | 7.3 | O 90% |
| 340.1 | B2 | 0 | 0.956 | 6.69 | 4.47 | 0.75 | 2.3 | O 79%, Sb 19% |
| 345.4 | B2 | 0 | 0.0068 | 0.0473 | 2.05 | 0.75 | 1.0 | O 87% |
| 350.5 | B1 | 0 | 1.33 | 9.29 | 7.80 | 0.75 | 3.9 | O 95% |
| 351.5 | A2 | 0 | 0.999 | 6.99 | 6.99 | 0.75 | 3.4 | O 73%, Sb 20% |
| 361.3 | A1 | 0.908 | 1.90 | 54.2 | 30.2 | 0.12 | 14.3 | O 74%, Sb 23% |
| 383.7 | A2 | 0 | 0.440 | 3.08 | 3.08 | 0.75 | 1.3 | O 91% |
| 385.1 | B2 | 0 | 3.80 | 26.6 | 25.2 | 0.75 | 10.9 | O 94% |
| 388.7 | B1 | 0 | 0.362 | 2.53 | 2.38 | 0.75 | 1.0 | O 90% |
| 398.1 | A1 | 0.0693 | 2.51 | 20.7 | 14.5 | 0.57 | 6.0 | O 88% |
| 399.1 | B1 | 0 | 1.57 | 11.0 | 7.24 | 0.75 | 3.0 | O 92% |
| 416.5 | A1 | 0.103 | 4.78 | 38.1 | 31.9 | 0.60 | 12.3 | O 95% |
| 425.8 | A2 | 0 | 0.317 | 2.22 | 2.22 | 0.75 | 0.8 | O 87% |
| 436.7 | B2 | 0 | 0.0155 | 0.109 | 4.69 | 0.75 | 1.7 | O 84% |
| 451.2 | B2 | 0 | 2.28 | 16.0 | 8.52 | 0.75 | 2.9 | O 91% |
| 455.7 | B1 | 0 | 0.0911 | 0.638 | 5.70 | 0.75 | 1.9 | O 94% |
| 460.0 | A2 | 0 | 0.576 | 4.03 | 4.03 | 0.75 | 1.4 | O 89% |
| 466.3 | B2 | 0 | 1.71 | 12.0 | 12.2 | 0.75 | 4.0 | O 94% |
| 474.2 | A1 | 0.192 | 3.57 | 33.6 | 20.4 | 0.47 | 6.6 | O 93% |
| 479.0 | A2 | 0 | 1.81 | 12.7 | 12.7 | 0.75 | 4.0 | O 91% |
| 495.2 | A1 | 1.34 | 0.789 | 65.7 | 55.8 | 0.04 | 17.0 | O 98% |
| 495.4 | B1 | 0 | 0.569 | 3.99 | 5.45 | 0.75 | 1.7 | O 98% |
| 505.6 | B1 | 0 | 2.59 | 18.1 | 15.8 | 0.75 | 4.7 | O 92%; stretches Sb–O |
| 538.8 | A2 | 0 | 0.641 | 4.48 | 4.48 | 0.75 | 1.2 | O 98%; stretches Sb–O |
| 538.8 | A1 | 0.0314 | 2.13 | 16.3 | 10.0 | 0.64 | 2.7 | O 96%; stretches Sb–O |
| 548.2 | B2 | 0 | 0.562 | 3.94 | 5.06 | 0.75 | 1.3 | O 98%; stretches Sb–O |
| 554.2 | A2 | 0 | 0.412 | 2.88 | 2.88 | 0.75 | 0.8 | O 95%; stretches Sb–O |
| 563.0 | B2 | 0 | 0.632 | 4.42 | 8.52 | 0.75 | 2.2 | O 98%; stretches Sb–O |
| 579.0 | B2 | 0 | 0.415 | 2.91 | 2.43 | 0.75 | 0.6 | O 97% |
| 582.8 | B1 | 0 | 0.610 | 4.27 | 15.7 | 0.75 | 3.8 | O 94%; stretches Sb–O |
| 589.6 | A2 | 0 | 0.0185 | 0.130 | 0.130 | 0.75 | 0.0 | O 97%; stretches Sb–O |
| 604.7 | A1 | 5.16 | 1.07 | 240 | 114 | 0.01 | 26.6 | O 93%; stretches Sb–O |
| 608.7 | B1 | 0 | 0.500 | 3.50 | 17.4 | 0.75 | 4.0 | O 98% |
| 619.8 | A1 | 0.164 | 0.238 | 9.03 | 50.9 | 0.09 | 11.5 | O 95%; stretches Sb–O |
| 621.7 | A2 | 0 | 0.307 | 2.15 | 2.15 | 0.75 | 0.5 | O 93%; stretches Sb–O |
| 625.1 | B2 | 0 | 0.0129 | 0.0901 | 2.94 | 0.75 | 0.7 | O 90%; stretches Sb–O |
| 640.2 | A2 | 0 | 0.0554 | 0.388 | 0.388 | 0.75 | 0.1 | O 95%; stretches Sb–O |
| 645.5 | B2 | 0 | 0.169 | 1.18 | 33.7 | 0.75 | 7.2 | O 94%; stretches Sb–O |
| 651.1 | A1 | 13.5 | 0.645 | 613 | 471 | 0.00 | 100.0 | O 97%; stretches Sb–O |
| 651.4 | B1 | 0 | 0.0035 | 0.0247 | 107 | 0.75 | 22.6 | O 95%; stretches Sb–O |
| 673.0 | B1 | 0 | 0.336 | 2.35 | 2.40 | 0.75 | 0.5 | O 97%; stretches Sb–O |
| 697.9 | A1 | 12.8 | 1.34 | 587 | 388 | 0.01 | 75.3 | O 98%; stretches Sb–O |
| 705.6 | B1 | 0 | 0.434 | 3.04 | 34.3 | 0.75 | 6.6 | O 89%; stretches Sb–O |
| 711.9 | B2 | 0 | 0.0467 | 0.327 | 26.8 | 0.75 | 5.1 | O 99%; stretches Sb–O |
| 716.3 | A2 | 0 | 0.699 | 4.90 | 4.90 | 0.75 | 0.9 | O 99%; stretches Sb–O |

The Raman tensors are static ones, which hold for a laser well below the crystal's electronic transitions. On its k-mesh, r²SCAN+rVV10+U gives a gap of 2.45 eV and a smallest direct gap of 2.50 eV. The HSE06 run for the field gives a gap of 2.92 eV on its own mesh. The laser's 2.33 eV is 0.12 eV below the smallest calculated gap, where the approach to resonance can already strengthen some lines more than others.

These gaps are only a guide to where absorption starts, since semilocal functionals tend to make gaps too small, a k-mesh can miss the band edges, and excitons are left out. The modes' frequencies and symmetries don't depend on the laser, but the strengths are those of scattering far from resonance, and a spectrum measured with this laser may have different ones.

A band gap doesn't give the energies of any transitions within the f shell of Gd and the d shell of Mn, which can lie below it. One near the laser's energy could change the lines' strengths.

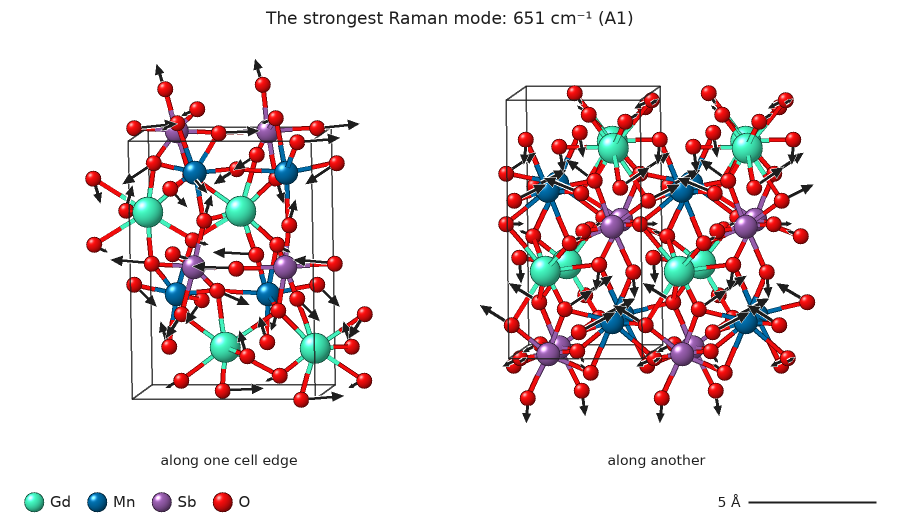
The strongest Raman mode of polymorph S2 of GdMnSbO5, at 651 cm⁻¹ (A1). Its kinetic energy and motion: O 97%; stretches Sb–O. The arrows give the atoms' displacements, much enlarged and seen along two edges of the cell. Those under 15% of the largest are left out.

With each line a Lorentzian of 6 cm⁻¹, an assumed width, the spectrum's peaks are as follows, in % of the tallest.

| cm⁻¹ | Height |
| --- | --- |
| 80 | 3.1 |
| 93 | 3.0 |
| 115 | 8.9 |
| 126 | 4.2 |
| 147 | 1.8 |
| 160 | 2.0 |
| 193 | 2.8 |
| 202 | 7.2 |
| 216 | 6.8 |
| 238 | 3.8 |
| 251 | 2.1 |
| 264 | 1.6 |
| 281 | 7.6 |
| 290 | 12.3 |
| 303 | 2.6 |
| 333 | 10.6 |
| 336 | 10.2 |
| 351 | 7.6 |
| 361 | 12.5 |
| 385 | 10.8 |
| 398 | 8.1 |
| 416 | 10.5 |
| 437 | 2.1 |
| 452 | 3.6 |
| 456 | 3.4 |
| 460 | 3.1 |
| 466 | 4.9 |
| 474 | 7.2 |
| 495 | 15.7 |
| 505 | 5.2 |
| 539 | 3.7 |
| 548 | 1.9 |
| 554 | 1.5 |
| 563 | 2.4 |
| 583 | 4.2 |
| 605 | 23.6 |
| 620 | 11.8 |
| 651 | 100.0 |
| 698 | 61.8 |

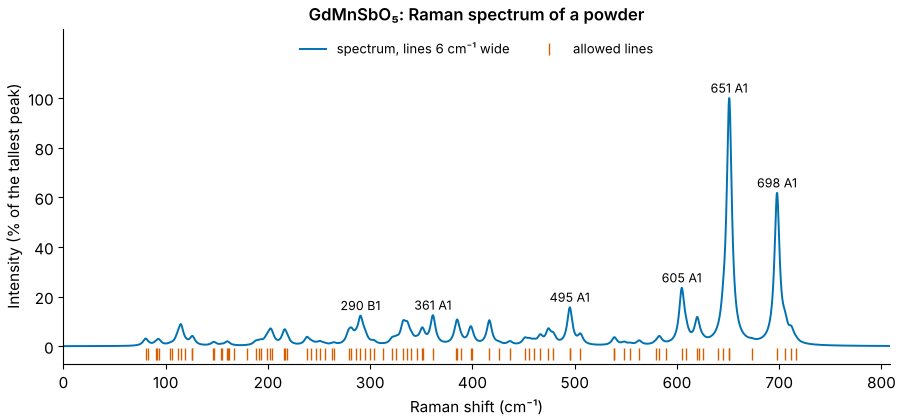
The Stokes Raman spectrum of a powder of polymorph S2 of GdMnSbO5, for a laser at 532 nm and 300 K, with resonance left out, with an assumed width of 6 cm⁻¹. The ticks mark every real line that symmetry allows.

## Error bars

Strong modes were repeated from a mesh of 4×3×2, which returned:

| cm⁻¹ | Symmetry | Q | At +Q | At −Q |
| --- | --- | --- | --- | --- |
| 651.1 | A1 | 0.4090 | 4.146069 4.094850 4.174386 0.000000 0.000000 0.000000 | 4.056093 3.999723 4.063692 0.000000 0.000000 0.000000 |
| 290.5 | B1 | 0.2930 | 4.097003 4.042679 4.114311 0.010257 0.000000 0.000000 | 4.097004 4.042679 4.114311 -0.010256 0.000000 0.000000 |

For the mode at 651 cm⁻¹ (A1), the tensor above, which is averaged over the symmetry, has a summed square of 41 Å⁴/amu. Times (8πQ/V)², with V = 390.93 Å³, that is 0.02835 for the change in ε∞. The repeat gives 0.0294, which differs by 4%, rounded up. For the mode at 290 cm⁻¹ (B1), the tensor above, which is averaged over the symmetry, has a summed square of 2.342 Å⁴/amu. Times (8πQ/V)², with V = 390.93 Å³, that is 0.0008313 for the change in ε∞. The repeat gives 0.0008416, which differs by 2%, rounded up. The areas are uncertain by about as much.

The error bars are numerical, and rounded up. They leave out the functional's own error, which is usually the larger, and all effects of temperature.

```
Our DFT code, HSE06 with spin, ε∞ of a frozen mode: 32 atoms (Pna2_1 at rest), 3×2×2 k-points, 500 eV, 96 s (median of 186 runs) on one NVIDIA H100 GPU
Our DFT code, HSE06 with spin, ε∞ of a frozen mode, from a finer mesh: 32 atoms (Pna2_1 at rest), 4×3×2 k-points, 500 eV, 168 s (median of 4 runs) on one NVIDIA H100 GPU
```

## Limits

The polarisability is the static one. Widths are assumed, and overtones and longitudinal lines are left out.
